# Permittivity and Born charges: CeCr2AgO8, polymorph S1

The nominal charges in CeCr2AgO8 are Ce +3, Cr +6, Ag +1 and O -2.

## The electrons' response

A steady field polarises the electrons while the nuclei stay where they are. Density-functional perturbation theory gives that response, local fields included, here in HSE06 in our DFT code, starting from a mesh of 4×3×3 k-points. The cell is the one that was relaxed for the vibrations, in r²SCAN+rVV10 with a Hubbard U of 4.61 eV on Ce, and the axes are its Cartesian ones. The gap in this run is 1.96 eV.

It printed the following, with the sites numbered from 0 in the order O1, O2, O3, O4, O5, O6, O7, O8, O9, O10, O11, O12, O13, O14, O15, O16, Cr1, Cr2, Cr3, Cr4, Ag1, Ag2, Ce1, Ce2.

```
  ε∞ (high-frequency dielectric tensor):
        4.601814    -0.141671     0.157989
       -0.141674     4.292019    -0.161367
        0.157983    -0.161367     4.299077
  Born effective charges Z* (e; rows j = field, columns β = displacement):
    site 0:
        -3.04446    1.09126   -0.77287
         1.14069   -1.59331    0.41579
        -0.60684    0.50403   -1.06064
    site 1:
        -3.04446    1.09126   -0.77287
         1.14069   -1.59331    0.41579
        -0.60684    0.50403   -1.06064
    site 2:
        -0.81468    0.31417   -0.42949
         0.00636   -2.34803    1.40288
        -0.27733    1.47850   -2.15022
    site 3:
        -0.81468    0.31417   -0.42949
         0.00636   -2.34803    1.40288
        -0.27733    1.47850   -2.15022
    site 4:
        -2.68209   -0.97702    0.28427
        -0.82407   -1.00253   -0.06049
         0.15418   -0.12514   -1.01714
    site 5:
        -2.68209   -0.97702    0.28427
        -0.82407   -1.00253   -0.06049
         0.15418   -0.12514   -1.01714
    site 6:
        -0.74558   -0.34023    0.41944
        -0.06228   -1.65888    1.53532
         0.06893    1.56446   -2.66926
    site 7:
        -0.74558   -0.34023    0.41944
        -0.06228   -1.65888    1.53532
         0.06893    1.56446   -2.66926
    site 8:
        -1.07008    0.20747    0.59476
         0.20352   -1.37263   -0.88462
         0.66673   -0.76532   -1.75818
    site 9:
        -1.07008    0.20747    0.59476
         0.20352   -1.37263   -0.88462
         0.66673   -0.76532   -1.75818
    site 10:
        -2.31325    1.44246    0.03003
         1.42369   -2.41040   -0.40396
         0.10067   -0.63400   -1.25669
    site 11:
        -2.31325    1.44246    0.03003
         1.42369   -2.41040   -0.40396
         0.10067   -0.63400   -1.25669
    site 12:
        -1.07286   -0.18817   -0.74386
        -0.17274   -1.03644   -0.59318
        -0.61627   -0.57208   -1.95837
    site 13:
        -1.07286   -0.18817   -0.74386
        -0.17274   -1.03644   -0.59318
        -0.61627   -0.57208   -1.95837
    site 14:
        -3.04063   -0.99176    1.10011
        -1.17807   -1.10332    0.44905
         0.96807    0.33785   -1.04898
    site 15:
        -3.04063   -0.99176    1.10011
        -1.17807   -1.10332    0.44905
         0.96807    0.33785   -1.04898
    site 16:
         4.00568   -0.16077    0.29570
        -0.24539    3.59549   -0.56969
        -0.06255   -0.33115    3.56867
    site 17:
         4.00568   -0.16077    0.29570
        -0.24539    3.59549   -0.56969
        -0.06255   -0.33115    3.56867
    site 18:
         4.37054   -0.10063   -0.25810
        -0.23214    3.08037   -0.35004
        -0.22044   -0.36841    3.31991
    site 19:
         4.37054   -0.10063   -0.25810
        -0.23214    3.08037   -0.35004
        -0.22044   -0.36841    3.31991
    site 20:
         1.18559   -0.09263    0.09807
        -0.09151    1.41725    0.13171
         0.04267    0.17810    1.25444
    site 21:
         1.18559   -0.09263    0.09807
        -0.09151    1.41725    0.13171
         0.04267    0.17810    1.25444
    site 22:
         5.22182   -0.20415   -0.61807
         0.03195    4.43243   -1.07277
        -0.21781   -1.26686    4.77646
    site 23:
         5.22182   -0.20415   -0.61807
         0.03195    4.43243   -1.07277
        -0.21781   -1.26686    4.77646
  Z* charge neutrality: 4.273e-4 e pre-enforcement
```

The principal values of the electronic permittivity ε∞ are 4.134, 4.306 and 4.754, with a mean of 4.398. Their square roots, 2.033, 2.075 and 2.180, are the refractive indices well below the gap and above the vibrations.

The log of the vibrations tells of the spins and the U.

With spin, this code has no perturbation theory for an electric field in r²SCAN, so that is in the hybrid HSE06, without a U, on the same structure and in the same spin order.

## Born charges

A Born charge Z*(αβ) is the dipole along α that appears for each Å that the atom moves along β, which is also the force along β in a field along α. The charges have to sum to zero over the cell. Our DFT code's raw ones missed that by 0.00043 e, which it took off itself. The printed tensors come to the following in e, for one atom of each site:

| Site | Atoms | Mean | Principal values of the symmetric part |
| --- | --- | --- | --- |
| O1 | 2 | -1.899 | -3.89 -1.01 -0.79 |
| O3 | 2 | -1.771 | -3.74 -0.94 -0.64 |
| O5 | 2 | -1.567 | -3.09 -1.07 -0.55 |
| O7 | 2 | -1.691 | -3.83 -0.72 -0.53 |
| O9 | 2 | -1.400 | -2.66 -0.99 -0.55 |
| O11 | 2 | -1.993 | -3.86 -1.39 -0.72 |
| O13 | 2 | -1.356 | -2.56 -0.87 -0.63 |
| O15 | 2 | -1.731 | -3.95 -0.68 -0.56 |
| Cr1 | 2 | 3.723 | 3.13 3.79 4.25 |
| Cr3 | 2 | 3.590 | 2.77 3.57 4.43 |
| Ag1 | 2 | 1.286 | 1.06 1.28 1.52 |
| Ce1 | 2 | 4.810 | 3.36 5.18 5.89 |

The mean Born charges are -1.68 on O (nominally -2), +3.66 on Cr (nominally +6), +1.29 on Ag (nominally +1) and +4.81 on Ce (nominally +3). A Born charge differs from the ion's own charge because electrons shift along the bonds as their lengths change. The nominal charges are only those assumed for the formula, and needn't be the ions' own.

## The lattice's part

In a slow field the ions move too, along the modes that were calculated for the vibrations at Γ. A mode with the mass-weighted eigenvector e has the dipole p(α) = Σ Z*(αβ) e(β)/√m, summed over the atoms, and adds 4π(e²/4πε₀) p(α) p(β)/(V ω²) to the permittivity, where e²/4πε₀ = 14.400 eV Å.

For the mode that adds most, at 161 cm⁻¹ (Au), |p|² is 0.51434 e²/amu, ω² is 0.09477 eV/Å²/amu and V is 320.82 Å³. So it adds 4π × 14.400 × 0.51434/(320.82 × 0.09477) = 3.061 to the trace, or 1.020 to the mean. All the real modes that carry a dipole follow.

| cm⁻¹ | Symmetry | Dipole p (e/√amu) | Δε xx | yy | zz | yz | xz | xy | Mean |
| --- | --- | --- | --- | --- | --- | --- | --- | --- | --- |
| 54.0 | Au | 0.0493 0.0341 -0.1163 | 0.128 | 0.061 | 0.712 | -0.209 | -0.302 | 0.088 | 0.300 |
| 76.5 | Au | -0.1143 0.0836 0.0792 | 0.342 | 0.183 | 0.164 | 0.173 | -0.237 | -0.250 | 0.230 |
| 105.9 | Au | -0.1838 -0.0629 -0.0981 | 0.462 | 0.054 | 0.132 | 0.084 | 0.246 | 0.158 | 0.216 |
| 113.4 | Au | -0.0466 -0.1983 0.0211 | 0.026 | 0.469 | 0.005 | -0.050 | -0.012 | 0.110 | 0.167 |
| 126.7 | Au | -0.1070 -0.1515 -0.0365 | 0.109 | 0.219 | 0.013 | 0.053 | 0.037 | 0.155 | 0.114 |
| 134.0 | Au | 0.2031 0.2301 0.0676 | 0.352 | 0.452 | 0.039 | 0.133 | 0.117 | 0.399 | 0.281 |
| 135.9 | Au | -0.0388 0.4840 -0.3405 | 0.013 | 1.946 | 0.963 | -1.369 | 0.110 | -0.156 | 0.974 |
| 152.2 | Au | 0.2164 0.0088 0.3229 | 0.310 | 0.001 | 0.690 | 0.019 | 0.463 | 0.013 | 0.334 |
| 160.5 | Au | 0.6156 -0.2045 -0.3059 | 2.255 | 0.249 | 0.557 | 0.372 | -1.121 | -0.749 | 1.020 |
| 170.0 | Au | -0.2619 0.2552 -0.1792 | 0.364 | 0.346 | 0.171 | -0.243 | 0.249 | -0.355 | 0.293 |
| 182.1 | Au | -0.3528 0.3612 -0.4622 | 0.576 | 0.603 | 0.988 | -0.772 | 0.754 | -0.589 | 0.722 |
| 191.7 | Au | 0.3559 0.1385 -0.3779 | 0.529 | 0.080 | 0.596 | -0.218 | -0.561 | 0.206 | 0.402 |
| 212.1 | Au | -0.2173 -0.1226 0.0531 | 0.161 | 0.051 | 0.010 | -0.022 | -0.039 | 0.091 | 0.074 |
| 224.0 | Au | -0.3434 -0.2611 0.2310 | 0.361 | 0.208 | 0.163 | -0.184 | -0.243 | 0.274 | 0.244 |
| 237.1 | Au | -0.2885 -0.1482 -0.0379 | 0.227 | 0.060 | 0.004 | 0.015 | 0.030 | 0.117 | 0.097 |
| 331.3 | Au | 0.0723 0.0553 0.1235 | 0.007 | 0.004 | 0.021 | 0.010 | 0.012 | 0.006 | 0.011 |
| 342.0 | Au | 0.0577 0.0912 0.0490 | 0.004 | 0.011 | 0.003 | 0.006 | 0.004 | 0.007 | 0.006 |
| 353.8 | Au | -0.0998 -0.1455 0.1695 | 0.012 | 0.026 | 0.035 | -0.030 | -0.021 | 0.018 | 0.024 |
| 364.3 | Au | -0.1901 -0.1671 0.0588 | 0.042 | 0.032 | 0.004 | -0.011 | -0.013 | 0.037 | 0.026 |
| 367.0 | Au | 0.0978 -0.0233 -0.0660 | 0.011 | 0.001 | 0.005 | 0.002 | -0.007 | -0.003 | 0.005 |
| 377.1 | Au | 0.1128 0.0109 0.0319 | 0.014 | 0.000 | 0.001 | 0.000 | 0.004 | 0.001 | 0.005 |
| 389.3 | Au | -0.0121 -0.0040 -0.0749 | 0.000 | 0.000 | 0.006 | 0.000 | 0.001 | 0.000 | 0.002 |
| 405.6 | Au | 0.0289 -0.1900 -0.1139 | 0.001 | 0.034 | 0.012 | 0.020 | -0.003 | -0.005 | 0.016 |
| 441.8 | Au | -0.1739 0.0857 0.4320 | 0.024 | 0.006 | 0.147 | 0.029 | -0.059 | -0.012 | 0.059 |
| 455.8 | Au | 0.2920 0.0438 0.0970 | 0.063 | 0.001 | 0.007 | 0.003 | 0.021 | 0.009 | 0.024 |
| 846.0 | Au | 1.9251 -0.7559 0.3243 | 0.794 | 0.122 | 0.023 | -0.053 | 0.134 | -0.312 | 0.313 |
| 852.3 | Au | -0.3509 1.0683 0.4781 | 0.026 | 0.241 | 0.048 | 0.108 | -0.035 | -0.079 | 0.105 |
| 860.0 | Au | 0.4292 0.8544 -0.3614 | 0.038 | 0.151 | 0.027 | -0.064 | -0.032 | 0.076 | 0.072 |
| 893.2 | Au | -0.0450 -0.7049 0.9521 | 0.000 | 0.096 | 0.174 | -0.129 | -0.008 | 0.006 | 0.090 |
| 896.8 | Au | 0.0282 -0.9850 -0.3918 | 0.000 | 0.185 | 0.029 | 0.074 | -0.002 | -0.005 | 0.071 |
| 918.1 | Au | 0.6569 0.6835 -1.5924 | 0.079 | 0.085 | 0.461 | -0.198 | -0.190 | 0.082 | 0.208 |
| 925.7 | Au | 1.1866 0.3429 0.4329 | 0.252 | 0.021 | 0.034 | 0.027 | 0.092 | 0.073 | 0.102 |
| 973.6 | Au | 0.1912 -0.2292 0.0546 | 0.006 | 0.009 | 0.000 | -0.002 | 0.002 | -0.007 | 0.005 |

With ε∞, the static permittivity is:

```
12.190  -0.739  -0.452
-0.739  10.300  -2.588
-0.452  -2.588  10.543
```

Its principal values are 7.67, 12.30 and 13.06, with a mean of 11.01, of which the lattice gives 60%. It is the value at fixed cell shape, harmonic and at 0 K.

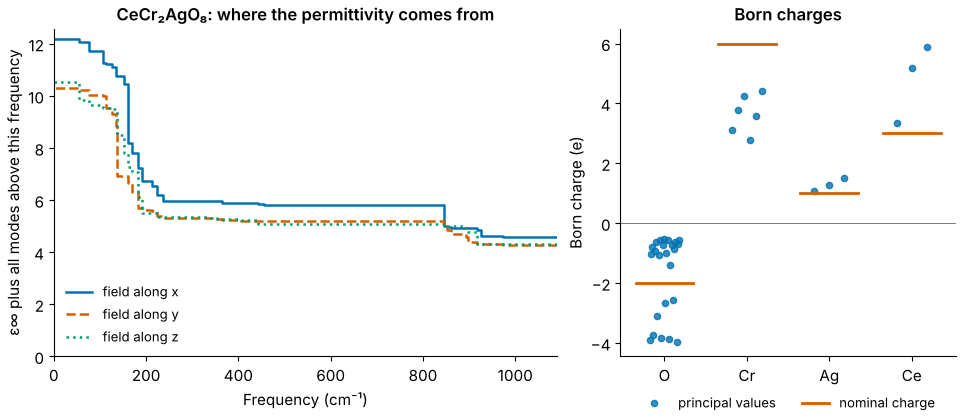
Left: the diagonal entries of the permittivity of polymorph S1 of CeCr2AgO8, as ε∞ plus what each real polar mode adds, summed from the highest mode down, so that they reach the static values at zero frequency. Right: the three principal values of the Born charge of each site, by element.

## Longitudinal modes

A long longitudinal wave of polarisation carries its own field, which stiffens it. For a wave along the unit vector q, the dynamical matrix gains 4π(e²/4πε₀) (q·p)(q·p)′/(V q·ε∞·q) between any two polar modes. The table has the polar modes' frequencies in cm⁻¹, in order, without that field and for waves along each axis. A row needn't be one mode throughout, since the field mixes them.

| No field | q along x | q along y | q along z |
| --- | --- | --- | --- |
| 54.0 | 54.3 | 54.1 | 55.8 |
| 76.5 | 77.5 | 77.1 | 77.1 |
| 105.9 | 107.5 | 106.1 | 106.5 |
| 113.4 | 113.5 | 114.9 | 113.4 |
| 126.7 | 127.1 | 127.2 | 126.7 |
| 134.0 | 135.2 | 134.3 | 134.0 |
| 135.9 | 136.0 | 150.4 | 140.0 |
| 152.2 | 152.9 | 152.2 | 155.3 |
| 160.5 | 167.7 | 163.1 | 164.9 |
| 170.0 | 175.4 | 173.8 | 171.5 |
| 182.1 | 187.1 | 190.2 | 187.7 |
| 191.7 | 204.5 | 201.2 | 211.3 |
| 212.1 | 215.7 | 213.8 | 215.1 |
| 224.0 | 231.7 | 231.4 | 235.9 |
| 237.1 | 257.0 | 242.4 | 239.2 |
| 331.3 | 331.6 | 331.5 | 332.1 |
| 342.0 | 342.2 | 342.4 | 342.1 |
| 353.8 | 354.2 | 354.7 | 355.2 |
| 364.3 | 365.6 | 365.7 | 364.5 |
| 367.0 | 367.8 | 367.0 | 367.2 |
| 377.1 | 377.8 | 377.2 | 377.2 |
| 389.3 | 389.3 | 389.3 | 389.5 |
| 405.6 | 405.7 | 407.2 | 406.1 |
| 441.8 | 442.7 | 442.1 | 448.7 |
| 455.8 | 458.7 | 455.9 | 456.5 |
| 846.0 | 852.1 | 847.5 | 846.7 |
| 852.3 | 859.2 | 856.7 | 854.2 |
| 860.0 | 887.7 | 873.9 | 861.4 |
| 893.2 | 893.2 | 894.4 | 895.9 |
| 896.8 | 896.9 | 912.0 | 900.0 |
| 918.1 | 919.9 | 924.6 | 925.2 |
| 925.7 | 971.7 | 965.1 | 973.4 |
| 973.6 | 996.5 | 982.7 | 992.6 |

The Lyddane–Sachs–Teller relation checks the bookkeeping: the product of the squared frequencies with the field, over that without it, has to equal ε(0)/ε∞ along q. Along x the product is 2.649, and 12.190/4.602 = 2.649. Along y the product is 2.400, and 10.300/4.292 = 2.400. Along z the product is 2.452, and 10.543/4.299 = 2.452.

Over all directions the highest polar vibration reaches 1015 cm⁻¹, against 974 without the field.

## Error bars

The response was calculated again on the same structure on a mesh of 3×2×2, to see how much rests on the k-points. That run printed:

```
  ε∞ (high-frequency dielectric tensor):
        4.580996    -0.135417     0.161225
       -0.135419     4.242687    -0.154796
        0.161219    -0.154795     4.282454
  Born effective charges Z* (e; rows j = field, columns β = displacement):
    site 0:
        -3.04372    1.09187   -0.77259
         1.13870   -1.59669    0.41601
        -0.60673    0.50506   -1.05996
    site 1:
        -3.04372    1.09187   -0.77259
         1.13870   -1.59669    0.41601
        -0.60673    0.50506   -1.05996
    site 2:
        -0.81467    0.31450   -0.42890
         0.00586   -2.34828    1.39828
        -0.27748    1.47825   -2.14899
    site 3:
        -0.81467    0.31450   -0.42890
         0.00586   -2.34828    1.39828
        -0.27748    1.47825   -2.14899
    site 4:
        -2.68192   -0.97559    0.28397
        -0.82147   -1.00357   -0.06002
         0.15304   -0.12540   -1.01815
    site 5:
        -2.68192   -0.97559    0.28397
        -0.82147   -1.00357   -0.06002
         0.15304   -0.12540   -1.01815
    site 6:
        -0.74599   -0.33957    0.41986
        -0.06211   -1.66251    1.53613
         0.06815    1.56490   -2.66835
    site 7:
        -0.74599   -0.33957    0.41986
        -0.06211   -1.66251    1.53613
         0.06815    1.56490   -2.66835
    site 8:
        -1.07070    0.20714    0.59318
         0.20514   -1.37577   -0.88470
         0.66770   -0.76487   -1.75765
    site 9:
        -1.07070    0.20714    0.59318
         0.20514   -1.37577   -0.88470
         0.66770   -0.76487   -1.75765
    site 10:
        -2.31314    1.44307    0.02990
         1.42331   -2.41166   -0.40427
         0.10021   -0.63391   -1.25645
    site 11:
        -2.31314    1.44307    0.02990
         1.42331   -2.41166   -0.40427
         0.10021   -0.63391   -1.25645
    site 12:
        -1.07311   -0.18763   -0.74269
        -0.17337   -1.03852   -0.59569
        -0.61593   -0.57201   -1.95898
    site 13:
        -1.07311   -0.18763   -0.74269
        -0.17337   -1.03852   -0.59569
        -0.61593   -0.57201   -1.95898
    site 14:
        -3.04103   -0.99089    1.10104
        -1.17735   -1.10387    0.44877
         0.96775    0.33721   -1.04988
    site 15:
        -3.04103   -0.99089    1.10104
        -1.17735   -1.10387    0.44877
         0.96775    0.33721   -1.04988
    site 16:
         4.00663   -0.16260    0.29404
        -0.24473    3.59971   -0.56464
        -0.06244   -0.33059    3.56863
    site 17:
         4.00663   -0.16260    0.29404
        -0.24473    3.59971   -0.56464
        -0.06244   -0.33059    3.56863
    site 18:
         4.37123   -0.10238   -0.25812
        -0.23391    3.08887   -0.35035
        -0.21990   -0.36938    3.31929
    site 19:
         4.37123   -0.10238   -0.25812
        -0.23391    3.08887   -0.35035
        -0.21990   -0.36938    3.31929
    site 20:
         1.18523   -0.09344    0.09899
        -0.09156    1.41908    0.13164
         0.04232    0.17769    1.25423
    site 21:
         1.18523   -0.09344    0.09899
        -0.09156    1.41908    0.13164
         0.04232    0.17769    1.25423
    site 22:
         5.22118   -0.20446   -0.61868
         0.03149    4.43321   -1.07115
        -0.21668   -1.26694    4.77627
    site 23:
         5.22118   -0.20446   -0.61868
         0.03149    4.43321   -1.07115
        -0.21668   -1.26694    4.77627
  Z* charge neutrality: 2.796e-4 e pre-enforcement
```

Its mean ε∞ is 4.3687, and its Born charges differ from the first run's by at most 0.009 e. Our DFT code warns that this run's mesh is coarse for a field.

The mean of ε∞ is 4.40 ± 0.03. Worked out again, it changes by 0.029 with the field's response from the other k-mesh.

The mean static permittivity is 11.01 ± 0.06. Worked out again, it changes by 0.050 with every frequency raised by 0.07%, as the tests moved the first frozen mode, with its noise added in quadrature; by 0.029 with the field's response from the other k-mesh. In quadrature those give 0.057.

The error bars are numerical, and rounded up. They leave out the functional's own error, which is usually the larger, and all effects of temperature.

```
Our DFT code, HSE06 with spin, ε∞ and the Born charges: 24 atoms (P-1 at rest), 3×2×2 k-points, 500 eV, 4.0 min on one NVIDIA H100 GPU
Our DFT code, HSE06 with spin, ε∞ and the Born charges on the finer mesh: 24 atoms (P-1 at rest), 4×3×3 k-points, 500 eV, 10.6 min on one NVIDIA H100 GPU
```

## Limits

The static value is harmonic, at 0 K and fixed cell shape, and leaves out any conduction by ions or electrons.
